# Molecular dynamics: survival, melting and thermal motion: SrNb5Pt3, polymorph F1 (part 1 of 2)

SrNb5Pt3 is treated as an alloy, with no charges.

Classical molecular dynamics in a learned interatomic potential, by velocity Verlet with stochastic rescaling of the velocities and of the cell, which sample the constant-temperature, constant-pressure ensemble. It asks whether the structure survives heat, where it melts, and how its atoms move. The nuclei are classical, which overstates the heat capacity and the expansion of light or stiffly bound atoms near room temperature, and understates their motion. The potential has no explicit electrons. The runs last tens of picoseconds in small boxes, so surviving them shows that nothing happens quickly, and says nothing of slow decomposition.

Polymorph F1 has several orderings. Only F1-1 was run, and it stands for orderings that have 100% of the weight at 300 K. No run is long enough for the orderings to come to equilibrium, so each keeps the one that it began with unless atoms are seen to move.

## The box

Relaxed again in the learned potential, the cell has 36 atoms, with a = 6.406, b = 6.698 and c = 15.744 Å, α = 83.9°, β = 84.2° and γ = 90.0°. Its volume is 18.562 Å³ per atom, 0.4% less than in r²SCAN+rVV10. This is the smallest cell with its shortest edges, and all directions below refer to it.

| Atom | Element | x | y | z |
| --- | --- | --- | --- | --- |
| 1 | Sr | 0.7741 | 0.2771 | 0.8901 |
| 2 | Sr | 0.2790 | 0.2775 | 0.8902 |
| 3 | Sr | 0.7774 | 0.7771 | 0.8904 |
| 4 | Sr | 0.2753 | 0.7765 | 0.8904 |
| 5 | Nb | 0.1198 | 0.1144 | 0.5423 |
| 6 | Nb | 0.8366 | 0.3360 | 0.6485 |
| 7 | Nb | 0.2243 | 0.2163 | 0.1338 |
| 8 | Nb | 0.9400 | 0.4424 | 0.2356 |
| 9 | Nb | 0.1779 | 0.1674 | 0.3292 |
| 10 | Nb | 0.6070 | 0.1142 | 0.5423 |
| 11 | Nb | 0.3360 | 0.3390 | 0.6529 |
| 12 | Nb | 0.7070 | 0.2162 | 0.1336 |
| 13 | Nb | 0.6554 | 0.1674 | 0.3292 |
| 14 | Nb | 0.3890 | 0.3886 | 0.4400 |
| 15 | Nb | 0.1107 | 0.6151 | 0.5374 |
| 16 | Nb | 0.8374 | 0.8392 | 0.6479 |
| 17 | Nb | 0.2099 | 0.7184 | 0.1246 |
| 18 | Nb | 0.9400 | 0.9391 | 0.2356 |
| 19 | Nb | 0.1509 | 0.6647 | 0.3400 |
| 20 | Nb | 0.6185 | 0.6152 | 0.5375 |
| 21 | Nb | 0.3354 | 0.8339 | 0.6524 |
| 22 | Nb | 0.7257 | 0.7186 | 0.1246 |
| 23 | Nb | 0.6771 | 0.6647 | 0.3400 |
| 24 | Nb | 0.3890 | 0.8908 | 0.4400 |
| 25 | Pt | 0.0620 | 0.0643 | 0.7409 |
| 26 | Pt | 0.9895 | 0.4703 | 0.0383 |
| 27 | Pt | 0.8889 | 0.3598 | 0.4400 |
| 28 | Pt | 0.5656 | 0.0623 | 0.7408 |
| 29 | Pt | 0.4893 | 0.4943 | 0.0382 |
| 30 | Pt | 0.4399 | 0.4769 | 0.2366 |
| 31 | Pt | 0.0577 | 0.5647 | 0.7402 |
| 32 | Pt | 0.9898 | 0.0099 | 0.0383 |
| 33 | Pt | 0.8890 | 0.9196 | 0.4400 |
| 34 | Pt | 0.5702 | 0.5667 | 0.7400 |
| 35 | Pt | 0.4891 | 0.9860 | 0.0382 |
| 36 | Pt | 0.4398 | 0.9041 | 0.2366 |

It was repeated 3×2×1 times, which gives 216 atoms and a box 13.3 Å wide at its narrowest. The time step was 3 fs, set by the lightest atom.

## Heating until it flows

Three independent runs began at 100 K and were heated at 20 K/ps at zero pressure, with the cell free to change size and shape. The first run's table has every element. Each row is a mean over 2 ps. An element's order is the projection of its 20 strongest Bragg amplitudes on those of the crystal at rest, Re Σ F(hkl) F₀(hkl)* / Σ |F₀(hkl)|². Vibration lowers it gently, and melting takes it to 0. Its move is the mean squared shift, in Å², of its atoms' mean positions since two rows before. The order counts as lost from where its mean over the atoms stays under 0.25, which sliding layers or turning groups can bring about too. The box flows from where every element's move stays over 1.5 Å².

| T (K) | Enthalpy (meV/atom) | V (Å³/atom) | Sr order | Nb order | Pt order | Mean order | Sr move | Nb move | Pt move |
| --- | --- | --- | --- | --- | --- | --- | --- | --- | --- |
| 120 | 0.0 | 18.620 | 1.00 | 0.99 | 0.99 | 0.99 | 0.00 | 0.00 | 0.00 |
| 160 | 8.8 | 18.633 | 0.99 | 0.99 | 0.99 | 0.99 | 0.00 | 0.00 | 0.00 |
| 199 | 21.1 | 18.661 | 0.99 | 0.99 | 0.98 | 0.99 | 0.00 | 0.00 | 0.00 |
| 239 | 29.4 | 18.678 | 0.99 | 0.99 | 0.98 | 0.98 | 0.00 | 0.00 | 0.00 |
| 279 | 40.8 | 18.694 | 0.99 | 0.98 | 0.98 | 0.98 | 0.00 | 0.00 | 0.00 |
| 319 | 52.8 | 18.694 | 0.98 | 0.98 | 0.97 | 0.98 | 0.00 | 0.00 | 0.00 |
| 358 | 60.0 | 18.710 | 0.98 | 0.98 | 0.97 | 0.97 | 0.00 | 0.00 | 0.00 |
| 398 | 72.6 | 18.757 | 0.98 | 0.97 | 0.96 | 0.97 | 0.00 | 0.00 | 0.00 |
| 438 | 80.6 | 18.803 | 0.98 | 0.97 | 0.96 | 0.97 | 0.00 | 0.00 | 0.00 |
| 478 | 94.6 | 18.781 | 0.98 | 0.97 | 0.95 | 0.96 | 0.00 | 0.00 | 0.00 |
| 518 | 101.5 | 18.792 | 0.98 | 0.97 | 0.95 | 0.96 | 0.00 | 0.00 | 0.00 |
| 557 | 115.2 | 18.870 | 0.97 | 0.96 | 0.95 | 0.96 | 0.00 | 0.00 | 0.00 |
| 597 | 124.1 | 18.846 | 0.97 | 0.96 | 0.94 | 0.95 | 0.00 | 0.00 | 0.00 |
| 637 | 138.0 | 18.905 | 0.96 | 0.95 | 0.94 | 0.95 | 0.00 | 0.00 | 0.00 |
| 677 | 139.7 | 18.911 | 0.96 | 0.95 | 0.94 | 0.95 | 0.00 | 0.00 | 0.00 |
| 716 | 156.4 | 18.898 | 0.96 | 0.95 | 0.94 | 0.95 | 0.00 | 0.00 | 0.00 |
| 756 | 164.9 | 18.932 | 0.95 | 0.95 | 0.94 | 0.95 | 0.00 | 0.00 | 0.00 |
| 796 | 176.4 | 18.977 | 0.96 | 0.95 | 0.93 | 0.94 | 0.00 | 0.00 | 0.00 |
| 836 | 199.1 | 19.014 | 0.96 | 0.94 | 0.93 | 0.94 | 0.00 | 0.00 | 0.01 |
| 876 | 197.7 | 19.019 | 0.96 | 0.94 | 0.92 | 0.93 | 0.00 | 0.00 | 0.00 |
| 915 | 215.3 | 19.085 | 0.95 | 0.93 | 0.92 | 0.93 | 0.00 | 0.00 | 0.01 |
| 955 | 216.9 | 18.997 | 0.96 | 0.93 | 0.92 | 0.93 | 0.00 | 0.01 | 0.05 |
| 995 | 237.9 | 19.131 | 0.95 | 0.93 | 0.91 | 0.92 | 0.00 | 0.01 | 0.03 |
| 1035 | 242.2 | 19.071 | 0.94 | 0.93 | 0.91 | 0.92 | 0.00 | 0.00 | 0.01 |
| 1074 | 267.4 | 19.152 | 0.93 | 0.91 | 0.90 | 0.91 | 0.00 | 0.00 | 0.01 |
| 1114 | 270.9 | 19.094 | 0.94 | 0.91 | 0.90 | 0.91 | 0.00 | 0.00 | 0.01 |
| 1154 | 288.9 | 19.187 | 0.94 | 0.91 | 0.88 | 0.90 | 0.00 | 0.00 | 0.01 |
| 1194 | 294.9 | 19.167 | 0.93 | 0.91 | 0.89 | 0.91 | 0.00 | 0.00 | 0.02 |
| 1234 | 309.9 | 19.264 | 0.93 | 0.90 | 0.87 | 0.89 | 0.00 | 0.00 | 0.01 |
| 1273 | 313.9 | 19.199 | 0.94 | 0.91 | 0.89 | 0.90 | 0.00 | 0.00 | 0.01 |
| 1313 | 333.2 | 19.286 | 0.93 | 0.89 | 0.87 | 0.89 | 0.00 | 0.00 | 0.01 |
| 1353 | 338.4 | 19.258 | 0.93 | 0.90 | 0.89 | 0.90 | 0.00 | 0.00 | 0.01 |
| 1393 | 354.5 | 19.274 | 0.92 | 0.88 | 0.87 | 0.88 | 0.01 | 0.00 | 0.01 |
| 1433 | 369.9 | 19.400 | 0.91 | 0.88 | 0.86 | 0.88 | 0.01 | 0.00 | 0.01 |
| 1472 | 376.7 | 19.424 | 0.92 | 0.88 | 0.86 | 0.88 | 0.00 | 0.01 | 0.01 |
| 1512 | 378.8 | 19.416 | 0.92 | 0.88 | 0.86 | 0.88 | 0.01 | 0.00 | 0.01 |
| 1552 | 412.3 | 19.515 | 0.90 | 0.87 | 0.84 | 0.86 | 0.01 | 0.01 | 0.02 |
| 1592 | 411.4 | 19.535 | 0.90 | 0.87 | 0.84 | 0.86 | 0.01 | 0.00 | 0.01 |
| 1631 | 423.2 | 19.534 | 0.91 | 0.87 | 0.84 | 0.87 | 0.01 | 0.00 | 0.01 |
| 1671 | 437.9 | 19.472 | 0.90 | 0.86 | 0.84 | 0.85 | 0.01 | 0.00 | 0.01 |
| 1711 | 436.3 | 19.507 | 0.90 | 0.86 | 0.83 | 0.85 | 0.01 | 0.00 | 0.01 |
| 1751 | 444.5 | 19.453 | 0.89 | 0.85 | 0.84 | 0.85 | 0.00 | 0.01 | 0.01 |
| 1791 | 471.5 | 19.590 | 0.88 | 0.82 | 0.81 | 0.83 | 0.01 | 0.01 | 0.01 |
| 1830 | 473.3 | 19.592 | 0.89 | 0.83 | 0.81 | 0.83 | 0.01 | 0.01 | 0.01 |
| 1870 | 493.3 | 19.668 | 0.88 | 0.83 | 0.81 | 0.83 | 0.01 | 0.01 | 0.02 |
| 1910 | 516.4 | 19.777 | 0.89 | 0.82 | 0.79 | 0.82 | 0.01 | 0.01 | 0.02 |
| 1950 | 503.3 | 19.742 | 0.90 | 0.82 | 0.80 | 0.82 | 0.01 | 0.01 | 0.02 |
| 1989 | 520.5 | 19.659 | 0.89 | 0.82 | 0.80 | 0.82 | 0.01 | 0.01 | 0.02 |
| 2029 | 549.7 | 19.719 | 0.88 | 0.81 | 0.78 | 0.81 | 0.01 | 0.01 | 0.01 |
| 2069 | 530.7 | 19.762 | 0.88 | 0.81 | 0.78 | 0.80 | 0.01 | 0.01 | 0.01 |
| 2109 | 574.9 | 19.907 | 0.87 | 0.79 | 0.77 | 0.79 | 0.01 | 0.01 | 0.02 |
| 2149 | 606.1 | 19.915 | 0.85 | 0.77 | 0.76 | 0.77 | 0.01 | 0.01 | 0.02 |
| 2188 | 597.9 | 20.011 | 0.86 | 0.78 | 0.76 | 0.78 | 0.01 | 0.01 | 0.02 |
| 2228 | 603.8 | 20.013 | 0.84 | 0.78 | 0.73 | 0.77 | 0.01 | 0.01 | 0.02 |
| 2268 | 650.9 | 20.156 | 0.86 | 0.73 | 0.73 | 0.75 | 0.02 | 0.01 | 0.02 |
| 2308 | 669.2 | 20.194 | 0.83 | 0.73 | 0.73 | 0.74 | 0.03 | 0.02 | 0.03 |
| 2347 | 631.7 | 20.073 | 0.86 | 0.75 | 0.72 | 0.75 | 0.02 | 0.01 | 0.03 |
| 2387 | 676.8 | 20.166 | 0.83 | 0.69 | 0.70 | 0.71 | 0.05 | 0.02 | 0.04 |
| 2427 | 672.8 | 20.076 | 0.83 | 0.71 | 0.70 | 0.72 | 0.02 | 0.02 | 0.03 |
| 2467 | 680.4 | 20.090 | 0.84 | 0.70 | 0.71 | 0.72 | 0.03 | 0.02 | 0.03 |
| 2507 | 712.3 | 20.281 | 0.82 | 0.66 | 0.66 | 0.68 | 0.05 | 0.04 | 0.06 |
| 2546 | 778.2 | 20.711 | 0.66 | 0.60 | 0.59 | 0.60 | 0.68 | 0.28 | 0.25 |
| 2586 | 837.0 | 21.081 | 0.60 | 0.42 | 0.43 | 0.45 | 3.48 | 0.58 | 0.74 |
| 2626 | 937.8 | 21.588 | 0.31 | 0.07 | 0.15 | 0.12 | 3.79 | 2.74 | 2.78 |
| 2666 | 1017.7 | 22.197 | 0.14 | 0.05 | 0.03 | 0.05 | 4.92 | 4.84 | 5.97 |
| 2705 | 1041.2 | 22.044 | 0.07 | 0.01 | 0.01 | 0.01 | 8.12 | 8.38 | 9.07 |
| 2745 | 1052.1 | 21.988 | 0.09 | 0.01 | 0.03 | 0.03 | 6.20 | 9.09 | 12.03 |
| 2785 | 1072.7 | 22.062 | 0.13 | 0.01 | 0.00 | 0.02 | 8.29 | 8.37 | 10.99 |
| 2825 | 1065.0 | 22.176 | 0.04 | 0.01 | 0.02 | 0.02 | 11.47 | 11.05 | 10.76 |

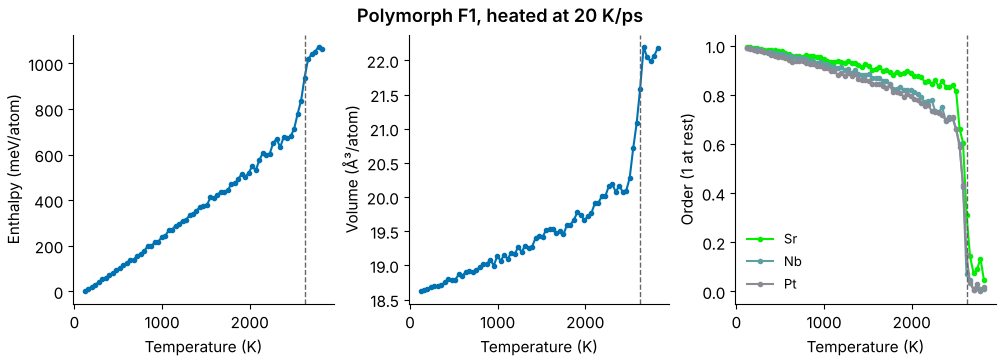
The enthalpy (from the first point), volume and each element's order as polymorph F1 is heated at 20 K/ps in the learned potential. The dashed line, at 2626 K, is where the order's mean over the atoms falls under 0.25 for good.

Heated at 20 K/ps, the crystal lost its order at about 2626 K and flowed from there. A perfect crystal with no surface superheats at this rate, so it would melt below where it flowed.

Another run, with the order's mean over the atoms, and the least move among the elements:

| T (K) | Enthalpy (meV/atom) | V (Å³/atom) | Mean order | Move |
| --- | --- | --- | --- | --- |
| 120 | 0.0 | 18.612 | 0.99 | 0.00 |
| 160 | 10.0 | 18.631 | 0.99 | 0.00 |
| 199 | 19.9 | 18.652 | 0.99 | 0.00 |
| 239 | 29.7 | 18.665 | 0.98 | 0.00 |
| 279 | 37.8 | 18.710 | 0.98 | 0.00 |
| 319 | 49.3 | 18.725 | 0.98 | 0.00 |
| 358 | 63.4 | 18.736 | 0.98 | 0.00 |
| 398 | 74.5 | 18.759 | 0.97 | 0.00 |
| 438 | 88.3 | 18.760 | 0.96 | 0.00 |
| 478 | 96.0 | 18.789 | 0.97 | 0.00 |
| 518 | 104.4 | 18.794 | 0.96 | 0.00 |
| 557 | 116.0 | 18.841 | 0.96 | 0.00 |
| 597 | 125.7 | 18.905 | 0.95 | 0.00 |
| 637 | 132.9 | 18.864 | 0.95 | 0.00 |
| 677 | 149.3 | 18.861 | 0.95 | 0.00 |
| 716 | 161.7 | 18.939 | 0.95 | 0.00 |
| 756 | 167.7 | 18.940 | 0.94 | 0.00 |
| 796 | 180.6 | 18.969 | 0.94 | 0.00 |
| 836 | 192.0 | 18.963 | 0.94 | 0.00 |
| 876 | 204.1 | 18.932 | 0.94 | 0.00 |
| 915 | 212.9 | 19.031 | 0.93 | 0.00 |
| 955 | 222.2 | 19.012 | 0.92 | 0.00 |
| 995 | 240.1 | 19.081 | 0.92 | 0.00 |
| 1035 | 244.2 | 19.085 | 0.91 | 0.00 |
| 1074 | 246.1 | 19.097 | 0.92 | 0.00 |
| 1114 | 260.0 | 19.135 | 0.91 | 0.00 |
| 1154 | 278.2 | 19.152 | 0.91 | 0.00 |
| 1194 | 295.5 | 19.221 | 0.90 | 0.00 |
| 1234 | 310.7 | 19.217 | 0.90 | 0.00 |
| 1273 | 320.9 | 19.300 | 0.89 | 0.00 |
| 1313 | 351.3 | 19.360 | 0.89 | 0.00 |
| 1353 | 346.2 | 19.306 | 0.89 | 0.00 |
| 1393 | 345.5 | 19.326 | 0.89 | 0.00 |
| 1433 | 367.1 | 19.311 | 0.88 | 0.00 |
| 1472 | 360.1 | 19.295 | 0.88 | 0.00 |
| 1512 | 393.1 | 19.560 | 0.86 | 0.00 |
| 1552 | 399.1 | 19.396 | 0.86 | 0.00 |
| 1592 | 409.4 | 19.408 | 0.85 | 0.00 |
| 1631 | 432.1 | 19.611 | 0.84 | 0.00 |
| 1671 | 450.7 | 19.546 | 0.84 | 0.01 |
| 1711 | 456.9 | 19.556 | 0.84 | 0.01 |
| 1751 | 478.1 | 19.680 | 0.83 | 0.01 |
| 1791 | 498.9 | 19.704 | 0.82 | 0.01 |
| 1830 | 505.5 | 19.734 | 0.82 | 0.01 |
| 1870 | 497.0 | 19.674 | 0.82 | 0.01 |
| 1910 | 536.6 | 19.763 | 0.81 | 0.01 |
| 1950 | 517.8 | 19.652 | 0.81 | 0.01 |
| 1989 | 513.2 | 19.784 | 0.82 | 0.01 |
| 2029 | 555.2 | 19.846 | 0.79 | 0.01 |
| 2069 | 549.0 | 19.830 | 0.80 | 0.01 |
| 2109 | 574.7 | 19.887 | 0.78 | 0.01 |
| 2149 | 585.5 | 19.899 | 0.80 | 0.01 |
| 2188 | 596.3 | 19.857 | 0.77 | 0.01 |
| 2228 | 630.7 | 19.985 | 0.75 | 0.02 |
| 2268 | 630.1 | 20.072 | 0.75 | 0.02 |
| 2308 | 629.8 | 19.992 | 0.76 | 0.02 |
| 2347 | 685.6 | 20.297 | 0.69 | 0.02 |
| 2387 | 674.0 | 20.141 | 0.74 | 0.02 |
| 2427 | 674.8 | 20.146 | 0.73 | 0.03 |
| 2467 | 669.6 | 20.259 | 0.73 | 0.02 |
| 2507 | 687.8 | 20.075 | 0.73 | 0.02 |
| 2546 | 738.4 | 20.381 | 0.69 | 0.04 |
| 2586 | 791.1 | 20.575 | 0.62 | 0.05 |
| 2626 | 844.4 | 20.841 | 0.46 | 0.34 |
| 2666 | 931.0 | 21.673 | 0.12 | 2.54 |
| 2705 | 995.1 | 21.820 | 0.06 | 5.39 |
| 2745 | 1028.7 | 22.297 | 0.02 | 6.74 |
| 2785 | 1045.9 | 21.964 | 0.01 | 7.25 |
| 2825 | 1021.6 | 21.920 | 0.00 | 7.79 |

Another run, with the order's mean over the atoms, and the least move among the elements:

| T (K) | Enthalpy (meV/atom) | V (Å³/atom) | Mean order | Move |
| --- | --- | --- | --- | --- |
| 120 | 0.0 | 18.632 | 0.99 | 0.00 |
| 160 | 10.5 | 18.632 | 0.99 | 0.00 |
| 199 | 21.0 | 18.647 | 0.99 | 0.00 |
| 239 | 27.8 | 18.645 | 0.98 | 0.00 |
| 279 | 41.8 | 18.673 | 0.98 | 0.00 |
| 319 | 52.8 | 18.702 | 0.98 | 0.00 |
| 358 | 61.6 | 18.719 | 0.98 | 0.00 |
| 398 | 73.3 | 18.751 | 0.97 | 0.00 |
| 438 | 87.6 | 18.809 | 0.97 | 0.00 |
| 478 | 95.9 | 18.764 | 0.96 | 0.00 |
| 518 | 106.0 | 18.790 | 0.96 | 0.00 |
| 557 | 112.3 | 18.834 | 0.96 | 0.00 |
| 597 | 125.4 | 18.881 | 0.96 | 0.00 |
| 637 | 135.9 | 18.879 | 0.95 | 0.00 |
| 677 | 142.8 | 18.880 | 0.95 | 0.00 |
| 716 | 151.9 | 18.884 | 0.95 | 0.00 |
| 756 | 177.0 | 18.949 | 0.94 | 0.00 |
| 796 | 176.6 | 18.983 | 0.94 | 0.00 |
| 836 | 185.2 | 19.000 | 0.94 | 0.00 |
| 876 | 204.0 | 18.999 | 0.93 | 0.00 |
| 915 | 210.9 | 19.078 | 0.93 | 0.00 |
| 955 | 219.8 | 19.036 | 0.92 | 0.00 |
| 995 | 233.8 | 19.067 | 0.92 | 0.00 |
| 1035 | 249.3 | 19.115 | 0.91 | 0.00 |
| 1074 | 271.2 | 19.200 | 0.91 | 0.00 |
| 1114 | 279.8 | 19.222 | 0.90 | 0.00 |
| 1154 | 291.2 | 19.160 | 0.90 | 0.00 |
| 1194 | 293.8 | 19.174 | 0.90 | 0.00 |
| 1234 | 307.1 | 19.229 | 0.90 | 0.00 |
| 1273 | 311.1 | 19.172 | 0.90 | 0.00 |
| 1313 | 315.4 | 19.223 | 0.90 | 0.00 |
| 1353 | 346.1 | 19.316 | 0.88 | 0.00 |
| 1393 | 359.5 | 19.367 | 0.89 | 0.00 |
| 1433 | 351.2 | 19.262 | 0.88 | 0.00 |
| 1472 | 385.8 | 19.465 | 0.87 | 0.00 |
| 1512 | 392.8 | 19.388 | 0.86 | 0.00 |
| 1552 | 381.9 | 19.373 | 0.87 | 0.00 |
| 1592 | 412.6 | 19.495 | 0.86 | 0.00 |
| 1631 | 425.8 | 19.478 | 0.86 | 0.00 |
| 1671 | 434.3 | 19.521 | 0.85 | 0.00 |
| 1711 | 452.7 | 19.530 | 0.84 | 0.01 |
| 1751 | 459.9 | 19.669 | 0.84 | 0.01 |
| 1791 | 476.0 | 19.601 | 0.83 | 0.01 |
| 1830 | 514.0 | 19.767 | 0.82 | 0.01 |
| 1870 | 517.3 | 19.713 | 0.81 | 0.01 |
| 1910 | 509.4 | 19.753 | 0.80 | 0.01 |
| 1950 | 518.6 | 19.748 | 0.80 | 0.01 |
| 1989 | 525.0 | 19.735 | 0.82 | 0.01 |
| 2029 | 531.1 | 19.686 | 0.82 | 0.01 |
| 2069 | 552.5 | 19.743 | 0.80 | 0.01 |
| 2109 | 573.5 | 19.819 | 0.80 | 0.01 |
| 2149 | 600.1 | 19.908 | 0.78 | 0.01 |
| 2188 | 614.6 | 19.990 | 0.76 | 0.01 |
| 2228 | 604.2 | 19.930 | 0.77 | 0.01 |
| 2268 | 651.1 | 20.096 | 0.74 | 0.02 |
| 2308 | 664.2 | 20.157 | 0.72 | 0.02 |
| 2347 | 645.3 | 20.032 | 0.74 | 0.02 |
| 2387 | 647.3 | 20.057 | 0.75 | 0.02 |
| 2427 | 691.9 | 20.171 | 0.72 | 0.02 |
| 2467 | 717.4 | 20.327 | 0.70 | 0.03 |
| 2507 | 717.7 | 20.277 | 0.70 | 0.03 |
| 2546 | 750.5 | 20.347 | 0.66 | 0.05 |
| 2586 | 782.0 | 20.571 | 0.54 | 0.04 |
| 2626 | 820.8 | 20.715 | 0.48 | 0.38 |
| 2666 | 916.4 | 21.410 | 0.20 | 1.87 |
| 2705 | 972.7 | 21.649 | 0.03 | 5.77 |
| 2745 | 994.4 | 21.872 | 0.03 | 7.50 |
| 2785 | 1057.3 | 22.301 | 0.03 | 7.29 |
| 2825 | 1054.8 | 22.200 | 0.00 | 7.88 |
| 2865 | 1081.1 | 21.997 | 0.03 | 8.97 |

Read in the same way, the runs give:

| Run | Order lost (K) | Flows (K) |
| --- | --- | --- |
| 1 | 2626 | 2626 |
| 2 | 2666 | 2666 |
| 3 | 2666 | 2666 |

Over 3 independent heating runs the order was lost at 2652 ± 20 K. That error is the runs' scatter, and leaves out the potential's own. It is the standard error of the mean, or half the step between rows if that is larger.

## The crystal beside its own melt

A second copy of the box was melted, and cooled to 1870 K. That melt and the crystal were each followed there for 8 ps at zero pressure. The enthalpy is from the crystal at rest. Errors are from five blocks, and are doubled, since blocks so short are correlated.

|  | Enthalpy (meV/atom) | V (Å³/atom) |
| --- | --- | --- |
| Crystal | 525.1 ± 8.4 | 19.654 ± 0.050 |
| Melt | 711.8 ± 12.5 | 20.916 ± 0.035 |

So the heat of melting at that temperature is 711.8 − 525.1 = 187 ± 15 meV per atom, and the volume changes by 20.916/19.654 − 1 = 6%. A melt that is thick at that temperature may not have had time to settle, which those errors leave out.

A surface takes away the barrier to melting, so such a melt was stacked on a slab of the crystal 31.3 Å thick, cut across the c axis where that leaves the least dipole. That gave 648 atoms, 48.9 Å long, with two interfaces of 271 Å². Copies settled for 4 ps at each temperature and then ran for 40 ps at zero pressure. Melting takes up heat and freezing gives it out, so the enthalpy shows which side grows. The table has it in meV per atom, from the mean of each run's first three values.

| Time (ps) | 1490 K | 1680 K | 1870 K | 2050 K | 2240 K | 2430 K |
| --- | --- | --- | --- | --- | --- | --- |
| 1 | -4.2 | 0.5 | 4.1 | 8.5 | -8.5 | -6.6 |
| 3 | -0.7 | 5.0 | 11.8 | -3.3 | 9.0 | 1.1 |
| 5 | 4.9 | -5.6 | -16.0 | -5.2 | -0.5 | 5.5 |
| 7 | 3.4 | -5.7 | -3.3 | 7.0 | -23.8 | 28.0 |
| 9 | -2.4 | -10.9 | -7.0 | 16.3 | -23.5 | 42.2 |
| 11 | -4.9 | -2.0 | -16.2 | 6.4 | -4.9 | 58.1 |
| 13 | 5.5 | -1.9 | -10.2 | 2.2 | 1.5 | 83.0 |
| 15 | 10.1 | -10.3 | -11.0 | 25.9 | 16.8 | 31.2 |
| 17 | 0.7 | -18.5 | -28.9 | 6.4 | 5.4 | 49.4 |
| 19 | 0.6 | -6.7 | -0.4 | -19.1 | 9.3 | 48.5 |
| 21 | 4.6 | 2.0 | 2.7 | -12.5 | 2.7 | 72.9 |
| 23 | -3.9 | -2.7 | -17.3 | -10.8 | 2.2 | 74.8 |
| 25 | -12.9 | 1.8 | -24.6 | -3.4 | 12.2 | 80.4 |
| 27 | -1.3 | -10.1 | -15.0 | 11.0 | -1.8 | 59.9 |
| 29 | -2.1 | -18.2 | -4.8 | -2.0 | 23.0 | 64.4 |
| 31 | -1.7 | -4.2 | -21.2 | -1.9 | 24.8 | 62.7 |
| 33 | 2.6 | -11.3 | -16.3 | 9.3 | 42.1 | 61.5 |
| 35 | -6.9 | -10.2 | -4.9 | 22.9 | 49.6 | 66.4 |
| 37 | 7.3 | -10.1 | -13.6 | 21.8 | 56.3 | 64.7 |
| 39 | -5.3 | -15.0 | -11.3 | 13.7 | 65.9 | 77.4 |

The mean of the last three values, over the heat of melting of 187 meV per atom, is the run's rise, which is about the share of the box that melted between those times. It misses what melted sooner, so it can be small in a hot run whose slab has gone. Its error is from the scatter between successive values, taken 1.6 times since they are correlated. The table also gives the share of each element's atoms in the slab that ended within 1.5 Å of where they began, and the share of the melt's atoms within 0.7 Å of the crystal's lattice, carried on beyond its faces, at the start and at the end. A run melts if its rise is over 6% and over twice its error. If instead no element kept 30% of its places, its slab counts as gone, by melting while it settled, provided that a colder run melted. Otherwise it has only left its places, as sliding would do too. It grows if half the melt ends on the lattice, or if the enthalpy fell by 6% and the share on the lattice rose by 10 points, since a cold melt also gives out heat by relaxing.

| T (K) | Rise (%) | Sr kept (%) | Nb kept (%) | Pt kept (%) | Melt on the lattice (%) | Verdict |
| --- | --- | --- | --- | --- | --- | --- |
| 1490 | -1 ± 4 | 58 | 100 | 98 | 4 to 6 | steady |
| 1680 | -6 ± 4 | 62 | 99 | 96 | 1 to 6 | steady |
| 1870 | -5 ± 7 | 52 | 98 | 89 | 6 to 7 | steady |
| 2050 | 10 ± 6 | 54 | 92 | 80 | 5 to 6 | steady |
| 2240 | 31 ± 6 | 4 | 3 | 8 | 3 to 5 | melts |
| 2430 | 37 ± 8 | 0 | 2 | 1 | 1 to 5 | melts |

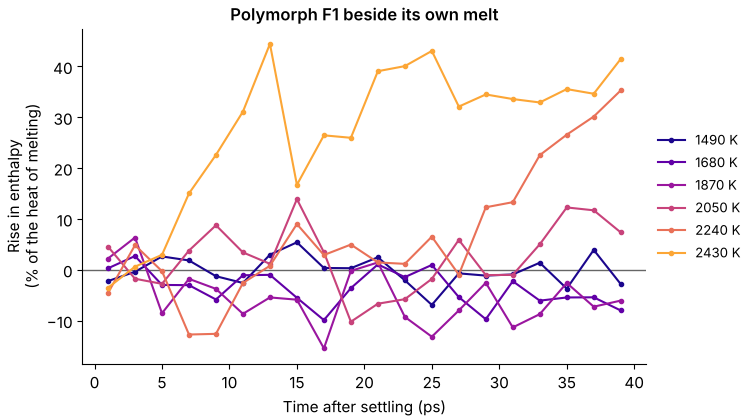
The enthalpy of a box of polymorph F1 and its melt against time, at 6 temperatures, from each run's start and as a share of the heat of melting. A rising line is melting, and a falling one is growth or a relaxing melt. A level line is a slab that neither melts nor grows, or one that has already gone.

Beside its own melt it melted from 2240 K, and at 2050 K did not clearly melt in 40 ps. It was never seen to grow, so the melting point may be well below 2240 K, and below runs in which the slab stood. A complex crystal grows far more slowly than it melts, and a slab this thin can melt a little below the bulk. This is melting to a liquid of the same composition, and a real sample may first split into other compounds, which takes longer than any of these runs.

## Runs at fixed temperatures

Independent runs began from the crystal at rest. Each settled for 10 ps and was measured for 20 ps at zero pressure, and then ran for 20 ps in its mean cell with a weak thermostat, so that the vibrations are undisturbed. The temperatures were chosen from the runs above. The enthalpy is measured from the crystal at rest, and errors are from five blocks.

| T set (K) | T found (K) | Enthalpy (meV/atom) | V (Å³/atom) | a (Å) | b (Å) | c (Å) | α (°) | β (°) | γ (°) |
| --- | --- | --- | --- | --- | --- | --- | --- | --- | --- |
| 300 | 302 | 78.9 ± 0.6 | 18.703 ± 0.003 | 6.420 ± 0.002 | 6.722 ± 0.002 | 15.775 ± 0.007 | 83.93 ± 0.03 | 84.11 ± 0.07 | 90.00 ± 0.05 |
| 700 | 709 | 189.8 ± 2.2 | 18.931 ± 0.004 | 6.462 ± 0.004 | 6.763 ± 0.010 | 15.773 ± 0.018 | 83.84 ± 0.10 | 84.06 ± 0.09 | 90.07 ± 0.06 |
| 1100 | 1099 | 298.0 ± 4.1 | 19.130 ± 0.021 | 6.498 ± 0.010 | 6.781 ± 0.012 | 15.813 ± 0.019 | 83.78 ± 0.07 | 83.95 ± 0.16 | 90.02 ± 0.07 |
| 1475 | 1485 | 410.9 ± 3.0 | 19.396 ± 0.018 | 6.560 ± 0.012 | 6.808 ± 0.008 | 15.809 ± 0.016 | 83.95 ± 0.08 | 84.15 ± 0.09 | 89.97 ± 0.21 |
| 1875 | 1904 | 540.6 ± 5.8 | 19.711 ± 0.014 | 6.623 ± 0.018 | 6.866 ± 0.018 | 15.777 ± 0.040 | 83.84 ± 0.18 | 84.31 ± 0.11 | 89.97 ± 0.06 |

A run that is still changing shows a drift. These are successive tenths of each measured stretch, as the enthalpy in meV per atom and V in Å³ per atom.

| Tenth | 300 K | 700 K | 1100 K | 1475 K | 1875 K |
| --- | --- | --- | --- | --- | --- |
| 1 | 75.7, 18.704 | 189.2, 18.976 | 306.4, 19.142 | 390.9, 19.320 | 540.9, 19.790 |
| 2 | 78.3, 18.706 | 185.7, 18.913 | 313.7, 19.209 | 411.8, 19.401 | 521.1, 19.565 |
| 3 | 79.5, 18.723 | 188.3, 18.921 | 295.3, 19.159 | 410.1, 19.395 | 539.5, 19.673 |
| 4 | 81.5, 18.700 | 183.6, 18.927 | 300.6, 19.162 | 424.4, 19.467 | 575.4, 19.810 |
| 5 | 81.2, 18.701 | 192.5, 18.904 | 299.9, 19.139 | 409.8, 19.442 | 552.9, 19.761 |
| 6 | 77.0, 18.702 | 191.5, 18.953 | 299.6, 19.165 | 415.6, 19.429 | 528.5, 19.651 |
| 7 | 80.5, 18.707 | 182.1, 18.934 | 297.0, 19.113 | 423.9, 19.469 | 546.9, 19.782 |
| 8 | 76.7, 18.705 | 190.6, 18.933 | 298.9, 19.069 | 409.1, 19.344 | 550.5, 19.710 |
| 9 | 79.0, 18.705 | 202.2, 18.959 | 279.3, 19.076 | 406.5, 19.312 | 510.3, 19.606 |
| 10 | 79.8, 18.676 | 192.5, 18.892 | 289.3, 19.063 | 407.2, 19.381 | 540.2, 19.765 |

Straight lines were put through the runs at 300, 700, 1100, 1475 and 1875 K. They take the two coldest runs, and further ones for as long as the framework stands, no element diffuses and the relaxed frame stays within 3 meV per atom of the coldest's (below). A line's slope is Σ (T − T̄) y / Σ (T − T̄)², where T is the temperature found and Σ (T − T̄)² = 1584327 K². With y = ln V, the volume's expansion is 51.494/1584327 = 33 ± 1 × 10⁻⁶/K. The same for a, b and c gives 20 ± 1, 12 ± 1 and 1 ± 1 × 10⁻⁶/K. With y the enthalpy in meV, the heat capacity is 455678/1584327 = 0.2876 meV/K per atom, or 3.34 ± 0.05 k. The errors are from the blocks' errors, or from the points' scatter about the line where that is larger. These are means over that range with classical nuclei, and a classical harmonic crystal has exactly 3 k.

## Whether it survives

The last frame of each run was relaxed at 0 K, cell and all. A crystal that only vibrated returns to its starting energy, one that gathered defects ends above it, and an end below it is a lower structure or distortion that this box can hold. The framework counts as standing if the order's mean over the atoms is over 0.2 and some element's is over 0.3.

| T (K) | Sr order | Nb order | Pt order | Mean order | Relaxed energy (meV/atom) | Relaxed V (Å³/atom) | Atoms off their sites |
| --- | --- | --- | --- | --- | --- | --- | --- |
| 300 | 0.98 | 0.98 | 0.97 | 0.98 | 0.0 | 18.562 | 0 |
| 700 | 0.96 | 0.95 | 0.94 | 0.95 | 0.0 | 18.562 | 0 |
| 1100 | 0.94 | 0.92 | 0.91 | 0.92 | 0.0 | 18.562 | 0 |
| 1475 | 0.93 | 0.87 | 0.85 | 0.87 | 0.0 | 18.562 | 0 |
| 1875 | 0.89 | 0.82 | 0.80 | 0.82 | 0.0 | 18.562 | 0 |

The framework stood for 50 ps at 300, 700, 1100, 1475 and 1875 K. Relaxed at 0 K, the last frame from 300, 700, 1100, 1475 and 1875 K returned to the starting structure. No element's own diffusion was resolved while the framework stood.

## Thermal motion

The atoms' paths were followed over the last 40 ps of each run.

The mean squared displacement of Sr, in Å²:

| Time (ps) | 300 K | 700 K | 1100 K | 1475 K | 1875 K |
| --- | --- | --- | --- | --- | --- |
| 0.05 | 0.021 | 0.045 | 0.070 | 0.095 | 0.119 |
| 0.10 | 0.059 | 0.126 | 0.196 | 0.265 | 0.339 |
| 0.15 | 0.073 | 0.161 | 0.253 | 0.347 | 0.459 |
| 0.26 | 0.055 | 0.132 | 0.218 | 0.317 | 0.449 |
| 0.46 | 0.055 | 0.127 | 0.214 | 0.318 | 0.456 |
| 0.77 | 0.052 | 0.121 | 0.185 | 0.263 | 0.372 |
| 1.33 | 0.054 | 0.112 | 0.188 | 0.263 | 0.381 |
| 2.29 | 0.049 | 0.116 | 0.206 | 0.286 | 0.403 |
| 3.98 | 0.054 | 0.113 | 0.195 | 0.278 | 0.396 |
| 6.02 | 0.049 | 0.114 | 0.199 | 0.280 | 0.396 |
| 8.01 | 0.052 | 0.114 | 0.194 | 0.289 | 0.408 |
| 10.00 | 0.049 | 0.118 | 0.190 | 0.283 | 0.420 |
| 11.98 | 0.050 | 0.116 | 0.195 | 0.280 | 0.403 |
| 13.97 | 0.049 | 0.127 | 0.209 | 0.276 | 0.394 |
| 16.01 | 0.060 | 0.117 | 0.187 | 0.303 | 0.399 |
